# Growing a film: the amorphous limit and substrates: Mg5Zn8Sn5O4F28, polymorph F1

The nominal charges in Mg5Zn8Sn5O4F28 are Mg +2, Zn +2, Sn +2, O -2 and F -1.

Five copies of S1, of 100 atoms each, were melted in the learned potential at 2000 K, which is superheated and no melting point, and held there for 8 ps. Each liquid was relaxed as it stood, and also cooled from 1500 to 400 K at 34.4 K/ps and then relaxed.

To melt it, the crystal was expanded and heated in steps. The slowest element's mean square displacement in each step, as the median of the five, and then in each held liquid over its second half:
```
1200 K  1.09 Å²
1600 K  2.97 Å²
2000 K  6.70 Å²
in the liquids: 6.1 7.5 7.2 7.1 10.3 Å²
```

Energies in meV/atom at 0 K. Strongest Bragg peak (S1 has 0.47; above 0.5 not counted as a glass, a test that a recrystallised sample would pass here). Share of the nominal anions bonded to another one.
```
melt  quench   E - E(S1)  V/V(S1)  Bragg peak  paired anions
   1  at once      +77.3     1.10        0.40           0.00
   2  at once      +80.3     1.12        0.18           0.00
   3  at once      +83.2     1.12        0.20           0.00
   4  at once      +83.2     1.16        0.25           0.00
   5  at once      +83.2     1.11        0.16           0.00
   1  cooled       +56.5     1.13        0.24           0.00
   2  cooled       +46.0     1.14        0.22           0.00
   3  cooled       +51.0     1.11        0.23           0.00
   4  cooled       +64.1     1.18        0.15           0.00
   5  cooled       +54.8     1.14        0.19           0.00
at once: 5 glasses, lowest +77.3, mean +81.4, standard deviation 2.6
cooled: 5 glasses, lowest +46.0, mean +54.5, standard deviation 6.7
```

The samples are small and were cooled in picoseconds, so a real amorphous film would lie lower, and the limit is an upper bound. The standard deviation is between melts, and leaves out the error of the potential. Only lattices were compared, with nothing calculated of the interface or of reactions at it. Matches in large cells often arise by chance.

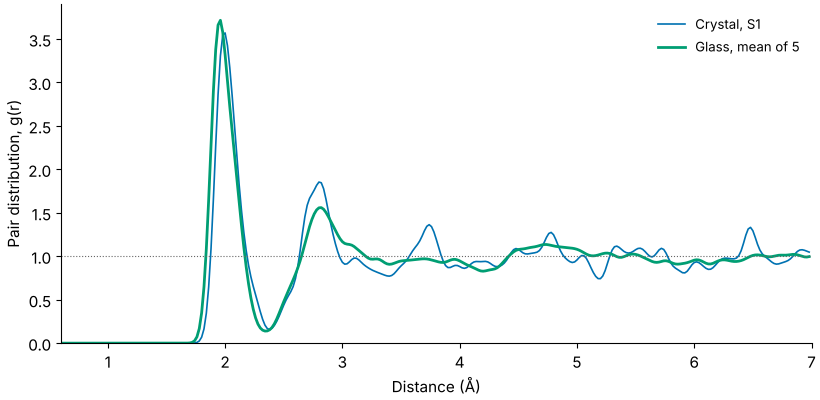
The pair distribution of all atoms in S1 and in the cooled glasses, broadened by 0.05 Å.

Each close polymorph's matches follow. Planes are indexed in the conventional cell on the first line, and a positive strain stretches the film.

```
F1: P1, a b c 6.460 9.990 10.483, angles 70.9 89.7 84.8, from DFT, at this ordering's positions with shared sites taken as one
substrate  face        film plane  cells, film:substrate  area (Å²)  film's strains (%)
MgO        (1 1 0)     (1 0 0)                       1:8       99.2  +2.71 -2.45
Au         (1 1 1)     (1 1 0)                      1:16      116.6  +2.10 -0.21
substrates that match: 2 of 29
```

```
F2: P1, a b c 6.461 10.016 10.418, angles 71.0 89.8 84.7, from DFT, at this ordering's positions with shared sites taken as one
substrate  face        film plane  cells, film:substrate  area (Å²)  film's strains (%)
MgO        (1 1 0)     (1 0 0)                       1:8       99.2  +2.40 -1.86
InP        (1 1 0)     (1 0 0)                       1:4       98.0  +1.81 -2.43
Au         (1 1 1)     (1 1 0)                      1:16      116.6  +1.90 +0.40
substrates that match: 3 of 29
```

```
F3: P1, a b c 6.500 9.936 10.304, angles 70.6 89.7 86.2, from DFT, at this ordering's positions with shared sites taken as one
substrate  face        film plane  cells, film:substrate  area (Å²)  film's strains (%)
Cu         (1 1 1)     (0 1 -1)                     1:20      109.8  +2.64 -0.29
InP        (1 1 0)     (1 0 0)                       1:4       98.0  +2.71 -1.18
Au         (1 1 1)     (1 1 0)                      1:16      116.6  +1.82 +0.81
substrates that match: 3 of 29
```

```
S6: P1, a b c 6.470 10.058 10.397, angles 70.3 89.9 84.8, from DFT
substrate  face        film plane  cells, film:substrate  area (Å²)  film's strains (%)
InP        (1 1 0)     (1 0 0)                       1:4       98.0  +1.54 -1.98
MgO        (1 1 0)     (1 0 0)                       1:8       99.2  +2.13 -1.41
Cu         (1 1 1)     (0 1 -1)                     1:20      109.8  +2.97 -1.28
Au         (1 1 1)     (1 1 0)                      1:16      116.6  +2.25 +0.23
substrates that match: 4 of 29
```

```
S5: P1, a b c 6.498 9.930 10.320, angles 70.7 89.6 86.0, from DFT
substrate  face        film plane  cells, film:substrate  area (Å²)  film's strains (%)
Cu         (1 1 1)     (0 1 -1)                     1:20      109.8  +2.61 -0.21
InP        (1 1 0)     (1 0 0)                       1:4       98.0  +2.75 -1.36
Au         (1 1 1)     (1 1 0)                      1:16      116.6  +1.63 +1.00
substrates that match: 3 of 29
```

```
S7: P1, a b c 6.500 9.986 10.319, angles 69.9 90.0 86.2, from DFT
substrate  face        film plane  cells, film:substrate  area (Å²)  film's strains (%)
ZnO        (0 0 0 1)   (0 1 -1)                     1:12      108.5  +2.32 -1.92
InP        (1 1 0)     (1 0 0)                       1:4       98.0  +2.50 -1.20
Cu         (1 1 1)     (0 1 -1)                     1:20      109.8  +2.68 -1.07
Au         (1 1 1)     (1 1 0)                      1:16      116.6  +2.40 +0.07
substrates that match: 4 of 29
```

```
S8: P1, a b c 6.521 10.000 10.239, angles 70.1 89.9 86.3, from DFT
substrate  face        film plane  cells, film:substrate  area (Å²)  film's strains (%)
InP        (1 1 0)     (1 0 0)                       1:4       98.0  +2.22 -0.42
Cu         (1 1 1)     (0 1 -1)                     1:20      109.8  +2.40 -0.67
ZnO        (0 0 0 1)   (0 1 -1)                     1:12      108.5  +2.56 -2.03
MgO        (1 1 0)     (1 0 0)                       1:8       99.2  +2.81 +0.15
Au         (1 1 1)     (1 1 0)                      1:16      116.6  +2.76 +0.11
substrates that match: 5 of 29
```

```
S10: P1, a b c 6.520 9.949 10.227, angles 70.9 89.7 86.0, from DFT
substrate  face        film plane  cells, film:substrate  area (Å²)  film's strains (%)
Cu         (1 1 1)     (0 1 -1)                     1:20      109.8  +2.36 +0.20
InP        (1 1 0)     (1 0 0)                       1:4       98.0  +2.49 -0.53
Au         (1 1 1)     (1 1 0)                      1:16      116.6  +2.39 +0.84
substrates that match: 3 of 29
```

Those substrates' conventional cells, in Å, as relaxed in r²SCAN+rVV10:
```
MgO      Fm-3m     4.187 4.187 4.187
Au       Fm-3m     4.103 4.103 4.103
InP      F-43m     5.887 5.887 5.887
Cu       Fm-3m     3.561 3.561 3.561
ZnO      P6_3mc    3.231 3.231 5.201
```
